# Infrared spectrum and reflectivity: MgHg2B12O21, polymorph F1

The nominal charges in MgHg2B12O21 are Mg +2, Hg +2, B +3 and O -2.

The state of this polymorph that was run is F1-1.

## The lines

A vibration absorbs infrared light if it moves charge. Its dipole p is the sum over the atoms of the Born charge times the mass-weighted eigenvector over the root of the mass. The modes are from r²SCAN+rVV10 and the Born charges from r²SCAN, both in our DFT code. A line's strength, averaged over directions, is 974.88 |p|² in km/mol of cells, with p in e/√amu. For the strongest, at 1505 cm⁻¹ (A), that is 974.88 × 3.44244 = 3356.0 km/mol, and the cell holds one formula unit.

| cm⁻¹ | µm | Symmetry | Strength (km/mol per formula unit) | Share of all (%) | Share along x, y, z (%) | Kinetic energy and motion |
| --- | --- | --- | --- | --- | --- | --- |
| 51.7 | 193.3 | A | 3.52 | 0.0 | 9 31 60 | Hg 88% |
| 56.4 | 177.3 | A | 23.6 | 0.1 | 37 4 59 | Hg 59%, O 30% |
| 69.1 | 144.6 | A | 19.1 | 0.1 | 5 10 85 | Hg 66%, O 25% |
| 77.5 | 129.0 | A | 33.8 | 0.1 | 43 0 57 | O 58%, Hg 27%, B 15% |
| 82.7 | 120.9 | A | 32.2 | 0.1 | 56 25 19 | O 48%, Hg 37% |
| 89.5 | 111.8 | A | 13.9 | 0.0 | 8 54 39 | O 55%, Hg 30% |
| 100.2 | 99.8 | A | 17.4 | 0.1 | 47 42 12 | Hg 48%, O 41% |
| 101.9 | 98.1 | A | 15.7 | 0.0 | 47 3 51 | O 64%, Hg 21% |
| 126.0 | 79.4 | A | 19.5 | 0.1 | 3 59 37 | O 55%, Hg 27% |
| 133.5 | 74.9 | A | 7.85 | 0.0 | 56 42 2 | O 81% |
| 134.7 | 74.2 | A | 3.21 | 0.0 | 14 7 79 | O 79% |
| 139.2 | 71.9 | A | 3.80 | 0.0 | 5 81 15 | O 77%, B 16% |
| 151.7 | 65.9 | A | 42.0 | 0.1 | 7 83 10 | O 78% |
| 158.8 | 63.0 | A | 2.47 | 0.0 | 24 0 75 | O 90% |
| 172.6 | 57.9 | A | 8.15 | 0.0 | 85 6 9 | O 85% |
| 183.1 | 54.6 | A | 7.44 | 0.0 | 16 73 11 | O 88% |
| 188.1 | 53.2 | A | 10.5 | 0.0 | 99 1 0 | O 85% |
| 193.6 | 51.6 | A | 58.1 | 0.2 | 89 10 2 | O 73%, B 16% |
| 196.5 | 50.9 | A | 11.8 | 0.0 | 52 1 47 | O 81% |
| 213.6 | 46.8 | A | 4.30 | 0.0 | 9 91 0 | O 76%, B 16% |
| 221.1 | 45.2 | A | 23.2 | 0.1 | 60 10 30 | O 75% |
| 235.0 | 42.5 | A | 3.24 | 0.0 | 3 39 58 | O 88% |
| 239.1 | 41.8 | A | 5.33 | 0.0 | 71 18 11 | O 82% |
| 246.2 | 40.6 | A | 57.5 | 0.2 | 4 29 67 | O 81% |
| 267.1 | 37.4 | A | 68.8 | 0.2 | 50 50 0 | O 72% |
| 279.3 | 35.8 | A | 184 | 0.6 | 1 96 3 | O 51%, Mg 39% |
| 286.2 | 34.9 | A | 42.2 | 0.1 | 5 42 53 | O 63%, Mg 26% |
| 301.5 | 33.2 | A | 86.5 | 0.3 | 0 67 33 | O 57%, Mg 32% |
| 311.1 | 32.1 | A | 55.4 | 0.2 | 77 0 23 | O 82% |
| 320.4 | 31.2 | A | 23.5 | 0.1 | 3 97 0 | O 82% |
| 330.7 | 30.2 | A | 41.6 | 0.1 | 75 2 22 | O 73%, B 15% |
| 348.0 | 28.7 | A | 8.19 | 0.0 | 61 35 4 | O 81%, B 16% |
| 349.3 | 28.6 | A | 0.585 | 0.0 | 4 11 85 | O 86% |
| 354.3 | 28.2 | A | 10.8 | 0.0 | 47 2 51 | O 73%, B 16% |
| 376.9 | 26.5 | A | 102 | 0.3 | 63 20 16 | O 73%, Mg 17% |
| 393.3 | 25.4 | A | 149 | 0.5 | 27 44 29 | O 68%, Mg 20% |
| 407.1 | 24.6 | A | 63.3 | 0.2 | 18 41 41 | O 77% |
| 420.6 | 23.8 | A | 78.2 | 0.2 | 45 0 55 | O 76% |
| 425.3 | 23.5 | A | 14.2 | 0.0 | 43 24 33 | O 74% |
| 429.1 | 23.3 | A | 17.0 | 0.1 | 0 0 99 | O 85%, B 15% |
| 457.9 | 21.8 | A | 131 | 0.4 | 18 19 63 | O 77%, B 21% |
| 465.6 | 21.5 | A | 41.5 | 0.1 | 19 4 77 | O 77%, B 22% |
| 480.0 | 20.8 | A | 6.08 | 0.0 | 29 37 34 | O 79%, B 20% |
| 497.0 | 20.1 | A | 20.7 | 0.1 | 8 91 1 | O 68%, B 27% |
| 505.6 | 19.8 | A | 114 | 0.3 | 1 9 90 | O 75%, B 25% |
| 523.2 | 19.1 | A | 119 | 0.4 | 0 99 1 | O 79%, B 20% |
| 527.8 | 18.9 | A | 7.87 | 0.0 | 49 10 41 | O 70%, B 29% |
| 550.3 | 18.2 | A | 48.8 | 0.1 | 25 60 15 | O 76%, B 23% |
| 564.0 | 17.7 | A | 62.2 | 0.2 | 33 31 36 | O 61%, B 37% |
| 574.2 | 17.4 | A | 70.1 | 0.2 | 45 55 0 | O 69%, B 30% |
| 594.6 | 16.8 | A | 110 | 0.3 | 70 0 30 | O 69%, B 29% |
| 599.9 | 16.7 | A | 83.4 | 0.3 | 84 14 2 | O 72%, B 28% |
| 608.9 | 16.4 | A | 51.9 | 0.2 | 0 82 18 | O 68%, B 31% |
| 622.5 | 16.1 | A | 225 | 0.7 | 15 48 38 | B 61%, O 39% |
| 637.6 | 15.7 | A | 1.64 | 0.0 | 13 4 83 | B 56%, O 44% |
| 647.0 | 15.5 | A | 107 | 0.3 | 18 3 80 | B 63%, O 36% |
| 653.2 | 15.3 | A | 83.9 | 0.3 | 3 96 1 | B 60%, O 40% |
| 663.7 | 15.1 | A | 167 | 0.5 | 81 17 2 | O 55%, B 44% |
| 668.3 | 15.0 | A | 14.7 | 0.0 | 99 1 1 | B 64%, O 36% |
| 676.3 | 14.8 | A | 233 | 0.7 | 65 8 27 | B 52%, O 48% |
| 680.2 | 14.7 | A | 617 | 1.9 | 1 13 86 | B 55%, O 45% |
| 688.6 | 14.5 | A | 121 | 0.4 | 5 70 26 | B 61%, O 39% |
| 702.9 | 14.2 | A | 90.8 | 0.3 | 51 0 49 | O 54%, B 46% |
| 708.3 | 14.1 | A | 349 | 1.1 | 0 16 84 | B 53%, O 46% |
| 723.0 | 13.8 | A | 192 | 0.6 | 36 51 13 | B 54%, O 45% |
| 725.6 | 13.8 | A | 105 | 0.3 | 91 6 3 | O 57%, B 43% |
| 739.4 | 13.5 | A | 128 | 0.4 | 7 4 89 | O 70%, B 30% |
| 763.8 | 13.1 | A | 24.1 | 0.1 | 57 13 29 | O 92% |
| 775.4 | 12.9 | A | 5.81 | 0.0 | 92 4 4 | O 86% |
| 806.3 | 12.4 | A | 607 | 1.9 | 0 0 100 | O 67%, B 33% |
| 827.1 | 12.1 | A | 176 | 0.5 | 7 24 69 | O 78%, B 22% |
| 831.5 | 12.0 | A | 130 | 0.4 | 31 66 3 | O 84%, B 15% |
| 856.5 | 11.7 | A | 451 | 1.4 | 2 97 1 | O 67%, B 33% |
| 875.4 | 11.4 | A | 132 | 0.4 | 33 32 35 | O 62%, B 38% |
| 897.9 | 11.1 | A | 1467 | 4.5 | 80 2 17 | B 57%, O 42%; stretches B–O |
| 914.2 | 10.9 | A | 290 | 0.9 | 73 7 19 | O 68%, B 32%; stretches B–O |
| 921.0 | 10.9 | A | 514 | 1.6 | 19 2 79 | B 53%, O 47%; stretches B–O |
| 930.7 | 10.7 | A | 478 | 1.5 | 56 33 11 | O 58%, B 42%; stretches B–O |
| 959.0 | 10.4 | A | 358 | 1.1 | 54 5 41 | O 56%, B 44%; stretches B–O |
| 1001.6 | 10.0 | A | 355 | 1.1 | 21 37 42 | O 62%, B 38%; stretches B–O |
| 1012.8 | 9.9 | A | 558 | 1.7 | 37 38 25 | B 55%, O 45%; stretches B–O |
| 1042.5 | 9.6 | A | 654 | 2.0 | 35 65 1 | O 63%, B 37%; stretches B–O |
| 1073.3 | 9.3 | A | 259 | 0.8 | 50 14 37 | O 64%, B 36%; stretches B–O |
| 1087.2 | 9.2 | A | 1643 | 5.0 | 45 54 2 | O 58%, B 42%; stretches B–O |
| 1098.6 | 9.1 | A | 172 | 0.5 | 32 31 38 | O 68%, B 32%; stretches B–O |
| 1134.3 | 8.8 | A | 1506 | 4.6 | 72 26 2 | O 57%, B 43%; stretches B–O |
| 1163.0 | 8.6 | A | 1308 | 4.0 | 6 81 13 | B 62%, O 38%; stretches B–O |
| 1174.0 | 8.5 | A | 633 | 1.9 | 71 11 18 | B 70%, O 30%; stretches B–O |
| 1241.0 | 8.1 | A | 2477 | 7.6 | 0 72 27 | B 68%, O 32%; stretches B–O |
| 1273.2 | 7.9 | A | 2678 | 8.2 | 80 0 19 | B 67%, O 33%; stretches B–O |
| 1278.4 | 7.8 | A | 242 | 0.7 | 59 28 13 | B 72%, O 28%; stretches B–O |
| 1311.2 | 7.6 | A | 212 | 0.7 | 0 6 93 | B 74%, O 26%; stretches B–O |
| 1322.6 | 7.6 | A | 699 | 2.1 | 30 0 69 | B 64%, O 36%; stretches B–O |
| 1339.7 | 7.5 | A | 1232 | 3.8 | 3 64 32 | B 70%, O 30%; stretches B–O |
| 1348.7 | 7.4 | A | 2187 | 6.7 | 65 34 1 | B 69%, O 31%; stretches B–O |
| 1371.2 | 7.3 | A | 406 | 1.2 | 18 71 10 | B 75%, O 25%; stretches B–O |
| 1381.9 | 7.2 | A | 495 | 1.5 | 30 15 54 | B 69%, O 31%; stretches B–O |
| 1395.6 | 7.2 | A | 765 | 2.3 | 39 3 58 | B 71%, O 29%; stretches B–O |
| 1402.4 | 7.1 | A | 460 | 1.4 | 16 3 81 | B 70%, O 30%; stretches B–O |
| 1406.6 | 7.1 | A | 150 | 0.5 | 4 6 90 | B 72%, O 28%; stretches B–O |
| 1428.2 | 7.0 | A | 242 | 0.7 | 27 70 3 | B 67%, O 33%; stretches B–O |
| 1445.1 | 6.9 | A | 146 | 0.4 | 1 29 71 | B 67%, O 33%; stretches B–O |
| 1464.3 | 6.8 | A | 78.3 | 0.2 | 35 33 32 | B 71%, O 29%; stretches B–O |
| 1489.7 | 6.7 | A | 362 | 1.1 | 42 34 24 | B 63%, O 37%; stretches B–O |
| 1505.3 | 6.6 | A | 3356 | 10.3 | 1 87 12 | B 67%, O 33%; stretches B–O |

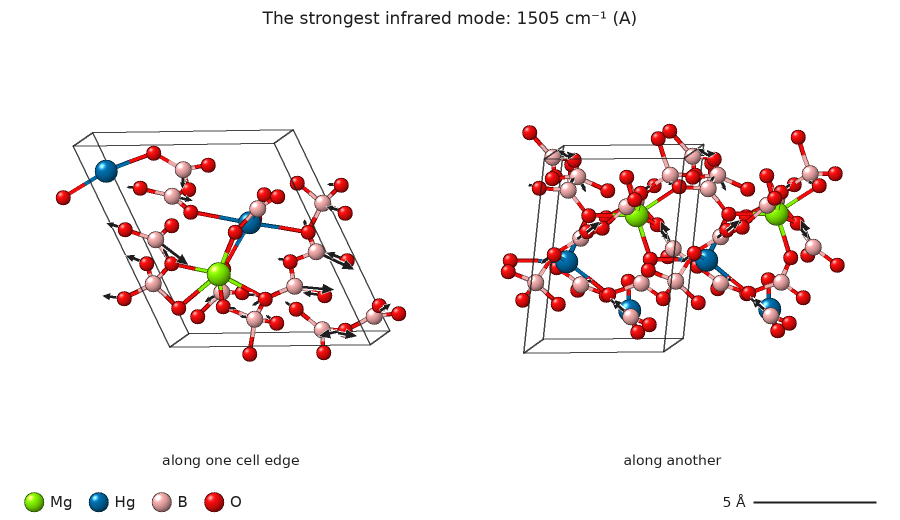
The strongest infrared mode of polymorph F1 of MgHg2B12O21, at 1505 cm⁻¹ (A). Its kinetic energy and motion: B 67%, O 33%; stretches B–O. The arrows give the atoms' displacements, much enlarged and seen along two edges of the cell. Those under 15% of the largest are left out.

## The spectrum

A line's oscillator tensor is S(αβ) = 4π(e²/4πε₀) p(α) p(β)/V, with e²/4πε₀ = 14.400 eV Å and V = 380.56 Å³, times 521.47² to put it in cm⁻². With ε∞, from the permittivity's run, in the last row:

| cm⁻¹ | S xx | yy | zz | yz | xz | xy |
| --- | --- | --- | --- | --- | --- | --- |
| 51.7 | 42 | 146 | 278 | -202 | -108 | 78 |
| 56.4 | 1159 | 138 | 1838 | -504 | 1460 | -400 |
| 69.1 | 131 | 247 | 2154 | -729 | -530 | 179 |
| 77.5 | 1939 | 2 | 2547 | -65 | 2223 | -57 |
| 82.7 | 2374 | 1069 | 830 | -942 | -1404 | 1593 |
| 89.5 | 141 | 992 | 711 | 840 | -317 | -374 |
| 100.2 | 1081 | 960 | 272 | 511 | -542 | -1019 |
| 101.9 | 977 | 53 | 1057 | 237 | -1016 | -228 |
| 126.0 | 90 | 1539 | 958 | 1214 | -293 | -371 |
| 133.5 | 586 | 440 | 16 | 83 | -96 | -508 |
| 134.7 | 58 | 31 | 337 | -102 | 140 | -42 |
| 139.2 | 23 | 408 | 73 | -173 | 41 | -97 |
| 151.7 | 397 | 4649 | 531 | -1571 | -459 | 1359 |
| 158.8 | 80 | 1 | 247 | -14 | -140 | 8 |
| 172.6 | 921 | 63 | 98 | -78 | 300 | -240 |
| 183.1 | 154 | 725 | 109 | 281 | 129 | 334 |
| 188.1 | 1384 | 7 | 3 | -4 | -61 | 101 |
| 193.6 | 6836 | 735 | 138 | -319 | -973 | 2242 |
| 196.5 | 819 | 13 | 733 | -99 | -775 | 105 |
| 213.6 | 50 | 520 | 0 | 7 | 2 | 161 |
| 221.1 | 1849 | 300 | 929 | -527 | 1310 | -744 |
| 235.0 | 11 | 167 | 252 | 205 | -53 | -44 |
| 239.1 | 502 | 130 | 74 | -98 | 193 | -256 |
| 246.2 | 314 | 2192 | 5119 | 3350 | -1268 | -829 |
| 267.1 | 4573 | 4528 | 29 | 362 | -364 | -4550 |
| 279.3 | 273 | 23298 | 767 | -4227 | -458 | 2521 |
| 286.2 | 279 | 2340 | 2972 | -2637 | 910 | -808 |
| 301.5 | 24 | 7637 | 3809 | -5393 | 303 | -430 |
| 311.1 | 5664 | 6 | 1684 | 101 | -3088 | -185 |
| 320.4 | 91 | 3027 | 3 | -90 | 16 | -524 |
| 330.7 | 4159 | 137 | 1225 | -410 | 2257 | -756 |
| 348.0 | 665 | 381 | 40 | 123 | -163 | -503 |
| 349.3 | 3 | 8 | 66 | -24 | -15 | 5 |
| 354.3 | 670 | 29 | 740 | 145 | 704 | 138 |
| 376.9 | 8541 | 2737 | 2200 | 2454 | -4335 | -4835 |
| 393.3 | 5315 | 8651 | 5796 | 7081 | 5550 | 6781 |
| 407.1 | 1523 | 3433 | 3434 | 3433 | -2287 | -2287 |
| 420.6 | 4646 | 41 | 5684 | -481 | -5139 | 435 |
| 425.3 | 819 | 447 | 618 | 526 | 711 | 605 |
| 429.1 | 4 | 9 | 2248 | -145 | 89 | -6 |
| 457.9 | 3118 | 3275 | 11017 | 6007 | 5861 | 3196 |
| 465.6 | 1057 | 233 | 4220 | 992 | 2111 | 496 |
| 480.0 | 235 | 295 | 276 | -285 | 255 | -263 |
| 497.0 | 214 | 2516 | 21 | -230 | -67 | 733 |
| 505.6 | 199 | 1376 | 13510 | -4311 | -1639 | 523 |
| 523.2 | 6 | 15600 | 209 | 1806 | 35 | 305 |
| 527.8 | 516 | 100 | 428 | 207 | 470 | 227 |
| 550.3 | 1591 | 3902 | 975 | 1951 | -1246 | -2491 |
| 564.0 | 2739 | 2583 | 2931 | -2752 | 2833 | -2660 |
| 574.2 | 4158 | 5139 | 1 | -60 | 54 | -4623 |
| 594.6 | 10189 | 28 | 4372 | 349 | -6675 | -533 |
| 599.9 | 9286 | 1582 | 199 | -561 | 1359 | -3833 |
| 608.9 | 13 | 5613 | 1259 | 2658 | -129 | -273 |
| 622.5 | 4433 | 14155 | 11206 | 12595 | 7048 | 7921 |
| 637.6 | 29 | 8 | 181 | 37 | -72 | -15 |
| 647.0 | 2513 | 392 | 11300 | 2106 | 5329 | 993 |
| 653.2 | 350 | 10706 | 74 | 889 | 161 | 1936 |
| 663.7 | 17914 | 3744 | 431 | -1271 | 2780 | -8190 |
| 668.3 | 1917 | 14 | 13 | 14 | 159 | 162 |
| 676.3 | 20064 | 2523 | 8345 | 4589 | 12940 | 7115 |
| 680.2 | 482 | 10822 | 70515 | 27625 | 5829 | 2284 |
| 688.6 | 740 | 11202 | 4143 | -6812 | 1751 | -2879 |
| 702.9 | 6123 | 1 | 5915 | 67 | -6018 | -68 |
| 708.3 | 5 | 7265 | 39077 | 16849 | -420 | -181 |
| 723.0 | 9260 | 13001 | 3264 | -6515 | -5498 | 10972 |
| 725.6 | 12668 | 860 | 375 | 568 | -2181 | -3300 |
| 739.4 | 1122 | 748 | 15105 | 3362 | -4117 | -917 |
| 763.8 | 1832 | 426 | 943 | -634 | -1314 | 883 |
| 775.4 | 706 | 34 | 30 | -32 | 146 | -155 |
| 806.3 | 138 | 1 | 80382 | 288 | -3333 | -12 |
| 827.1 | 1545 | 5715 | 16109 | -9595 | -4988 | 2971 |
| 831.5 | 5296 | 11348 | 597 | -2602 | -1778 | 7752 |
| 856.5 | 1376 | 57889 | 568 | -5732 | 884 | -8926 |
| 875.4 | 5800 | 5538 | 6148 | 5835 | -5972 | -5668 |
| 897.9 | 156476 | 4090 | 34027 | -11796 | 72969 | -25297 |
| 914.2 | 28276 | 2868 | 7350 | -4592 | 14417 | -9006 |
| 921.0 | 12933 | 1194 | 53982 | 8028 | 26423 | 3929 |
| 930.7 | 35522 | 21028 | 6869 | -12019 | -15621 | 27330 |
| 959.0 | 25795 | 2269 | 19411 | -6636 | -22376 | 7650 |
| 1001.6 | 9958 | 17199 | 19920 | -18510 | 14084 | -13087 |
| 1012.8 | 27512 | 28072 | 18359 | 22702 | -22475 | -27791 |
| 1042.5 | 30020 | 55941 | 714 | 6321 | -4630 | -40980 |
| 1073.3 | 17009 | 4742 | 12589 | 7726 | -14633 | -8981 |
| 1087.2 | 97173 | 116945 | 3729 | 20883 | 19036 | 106602 |
| 1098.6 | 7203 | 6964 | 8623 | -7749 | -7881 | 7083 |
| 1134.3 | 144429 | 51815 | 3501 | 13468 | -22486 | -86507 |
| 1163.0 | 10838 | 140832 | 21834 | -55452 | -15383 | 39068 |
| 1174.0 | 59463 | 9120 | 15327 | -11823 | 30189 | -23288 |
| 1241.0 | 1054 | 237211 | 90228 | 146298 | 9750 | 15809 |
| 1273.2 | 285171 | 1511 | 68445 | 10168 | 139709 | 20755 |
| 1278.4 | 19002 | 9013 | 4107 | -6084 | -8834 | 13087 |
| 1311.2 | 117 | 1796 | 26191 | 6859 | -1748 | -458 |
| 1322.6 | 27965 | 376 | 64371 | 4917 | -42428 | -3241 |
| 1339.7 | 5292 | 105252 | 52907 | 74623 | 16733 | 23601 |
| 1348.7 | 189015 | 98676 | 2358 | 15253 | -21110 | -136569 |
| 1371.2 | 9902 | 38294 | 5612 | -14660 | -7455 | 19473 |
| 1381.9 | 19997 | 9904 | 35710 | 18806 | 26723 | 14073 |
| 1395.6 | 39444 | 3272 | 58772 | 13867 | 48148 | 11361 |
| 1402.4 | 9887 | 1710 | 49447 | 9196 | -22111 | -4112 |
| 1406.6 | 746 | 1184 | 17984 | 4615 | 3663 | 940 |
| 1428.2 | 8668 | 22470 | 997 | 4732 | 2939 | 13956 |
| 1445.1 | 123 | 5507 | 13679 | 8679 | 1299 | 824 |
| 1464.3 | 3617 | 3423 | 3339 | 3381 | 3475 | 3519 |
| 1489.7 | 20214 | 16195 | 11608 | -13711 | -15318 | 18093 |
| 1505.3 | 4285 | 388747 | 52069 | -142274 | -14938 | 40815 |
| ε∞ | 2.860 | 2.998 | 2.728 | 0.148 | 0.041 | 0.009 |

Each line is a damped oscillator, which adds S/(ω₀² − ω² − iγω) to ε∞. A harmonic calculation gives no γ, so for drawing and tabulating the curves it is set to 3 cm⁻¹ plus 2% of ω₀, which is a setting and not a result. The peaks' heights rest on that, and their areas don't. With the complex index N = √ε, the reflectivity at normal incidence is |(N − 1)/(N + 1)|² and the absorption coefficient is 4πω Im N, with ω in cm⁻¹. Where a line is strong enough for its longitudinal frequency to lie well above it compared with the damping, the real part of the permittivity along its polarisation is negative over much of the range between the two, so light of that polarisation is strongly reflected there (a reststrahlen band), with a peak reflectivity that depends on the assumed damping. The permittivity has off-diagonal entries, which mix the polarisations, so these curves from its diagonal are approximate.

| cm⁻¹ | ε xx (real, imaginary) | ε yy (real, imaginary) | ε zz (real, imaginary) | Reflectivity along x, y, z (%) | Mean absorption (cm⁻¹) |
| --- | --- | --- | --- | --- | --- |
| 20 | 6.29, 0.03 | 5.95, 0.01 | 6.54, 0.05 | 18.5 17.5 19.2 | 1.53 |
| 40 | 6.86, 0.13 | 6.19, 0.06 | 7.55, 0.24 | 20.0 18.2 21.8 | 13.3 |
| 60 | 4.82, 1.42 | 6.00, 0.29 | 4.37, 2.54 | 15.2 17.7 16.5 | 243 |
| 80 | 5.66, 5.23 | 7.66, 1.43 | 1.02, 4.63 | 25.5 22.5 25.7 | 882 |
| 100 | 4.70, 3.59 | 5.15, 2.21 | 3.79, 2.14 | 20.0 17.5 14.0 | 748 |
| 120 | 4.21, 0.21 | 6.26, 0.55 | 3.93, 0.39 | 11.9 18.5 11.0 | 129 |
| 140 | 4.43, 0.29 | 5.55, 1.01 | 3.52, 0.34 | 12.7 16.8 9.4 | 218 |
| 160 | 5.05, 0.30 | 3.44, 0.68 | 3.70, 0.35 | 14.8 9.5 10.1 | 228 |
| 180 | 5.98, 0.74 | 5.13, 0.48 | 4.23, 0.15 | 17.8 15.1 12.0 | 222 |
| 200 | 1.93, 1.61 | 4.94, 0.27 | 4.07, 0.36 | 8.2 14.5 11.5 | 580 |
| 220 | 4.16, 1.21 | 5.50, 0.40 | 4.72, 0.64 | 12.8 16.2 13.9 | 486 |
| 240 | 4.22, 0.47 | 6.48, 0.65 | 5.37, 0.92 | 12.1 19.2 16.2 | 443 |
| 260 | 5.14, 0.63 | 7.63, 1.17 | 3.88, 0.31 | 15.3 22.3 10.7 | 467 |
| 280 | 4.04, 0.44 | 3.39, 10.13 | 4.82, 0.86 | 11.4 37.6 14.4 | 2598 |
| 300 | 4.98, 0.43 | 3.20, 3.15 | 4.42, 1.53 | 14.6 16.6 14.2 | 1582 |
| 320 | 4.08, 0.75 | 2.90, 1.34 | 3.75, 0.35 | 11.9 9.2 10.3 | 883 |
| 340 | 3.93, 0.49 | 3.51, 0.26 | 4.08, 0.23 | 11.1 9.3 11.4 | 355 |
| 360 | 4.60, 0.43 | 4.18, 0.24 | 4.43, 0.27 | 13.4 11.8 12.7 | 335 |
| 380 | 3.69, 1.87 | 4.46, 0.90 | 4.70, 0.73 | 13.0 13.3 13.9 | 1359 |
| 400 | 3.54, 0.85 | 3.38, 1.19 | 4.32, 1.03 | 10.1 10.2 13.0 | 1324 |
| 420 | 3.89, 1.24 | 3.64, 0.34 | 4.36, 1.67 | 12.0 9.9 14.3 | 1393 |
| 440 | 3.85, 0.25 | 4.18, 0.19 | 4.22, 0.56 | 10.6 11.8 12.2 | 454 |
| 460 | 3.94, 0.70 | 4.19, 0.66 | 3.78, 2.32 | 11.3 12.1 14.6 | 1751 |
| 480 | 4.05, 0.19 | 4.56, 0.28 | 3.71, 0.50 | 11.3 13.2 10.3 | 485 |
| 500 | 4.33, 0.15 | 4.85, 0.70 | 4.80, 1.33 | 12.3 14.4 15.0 | 1040 |
| 520 | 4.60, 0.15 | 5.24, 1.99 | 3.40, 0.52 | 13.3 17.3 9.1 | 1315 |
| 540 | 4.90, 0.23 | 4.08, 0.61 | 4.07, 0.27 | 14.3 11.7 11.4 | 612 |
| 560 | 5.18, 0.60 | 4.39, 0.72 | 4.47, 0.50 | 15.4 12.9 13.0 | 986 |
| 580 | 5.10, 0.84 | 4.17, 0.67 | 4.73, 0.36 | 15.3 12.1 13.8 | 1044 |
| 600 | 4.19, 1.99 | 4.96, 0.77 | 4.94, 0.73 | 14.6 14.8 14.7 | 2034 |
| 620 | 4.50, 0.84 | 4.71, 1.75 | 5.47, 1.47 | 13.4 15.4 17.1 | 2350 |
| 640 | 5.08, 0.65 | 4.50, 0.77 | 5.75, 1.28 | 15.1 13.3 17.6 | 1589 |
| 660 | 5.71, 2.09 | 4.33, 1.32 | 6.43, 1.68 | 18.6 13.5 19.9 | 2967 |
| 680 | 3.29, 2.18 | 4.39, 1.96 | 4.74, 7.57 | 13.0 15.0 31.0 | 7057 |
| 700 | 4.09, 1.07 | 3.75, 1.08 | 3.23, 3.47 | 12.4 11.2 17.9 | 4125 |
| 720 | 4.45, 1.69 | 3.80, 1.41 | 1.36, 2.11 | 14.6 12.1 11.6 | 4546 |
| 740 | 3.47, 0.70 | 3.50, 0.49 | 2.24, 1.77 | 9.6 9.4 9.4 | 2706 |
| 760 | 4.14, 0.40 | 4.04, 0.26 | 2.98, 0.73 | 11.8 11.3 7.8 | 1182 |
| 780 | 4.48, 0.30 | 4.45, 0.23 | 4.26, 0.90 | 12.9 12.8 12.7 | 1115 |
| 800 | 4.98, 0.29 | 4.93, 0.31 | 5.53, 3.96 | 14.6 14.4 22.2 | 3126 |
| 820 | 5.55, 0.50 | 5.62, 0.88 | 1.24, 2.55 | 16.4 16.9 14.7 | 4069 |
| 840 | 5.81, 0.69 | 5.45, 1.57 | 1.72, 1.01 | 17.3 17.2 4.7 | 2970 |
| 860 | 6.90, 1.02 | 3.38, 3.32 | 2.90, 0.69 | 20.4 17.5 7.5 | 4388 |
| 880 | 8.63, 2.79 | 3.35, 1.03 | 3.69, 1.18 | 25.7 9.8 11.2 | 3878 |
| 900 | 4.17, 9.03 | 4.08, 0.74 | 3.46, 2.70 | 34.6 11.9 15.3 | 9666 |
| 920 | 1.77, 4.41 | 4.59, 1.00 | 2.35, 3.72 | 22.9 13.9 19.0 | 9507 |
| 940 | 1.51, 2.34 | 4.00, 0.92 | 1.32, 1.39 | 12.7 11.8 6.8 | 6182 |
| 960 | 2.37, 1.99 | 4.62, 0.56 | 1.82, 1.39 | 10.7 13.5 6.9 | 4897 |
| 980 | 3.11, 0.95 | 5.34, 0.63 | 2.25, 0.70 | 8.8 15.9 5.0 | 2611 |
| 1000 | 4.13, 1.49 | 5.91, 1.69 | 2.63, 1.44 | 13.3 18.6 8.7 | 4744 |
| 1020 | 3.67, 1.66 | 5.14, 1.88 | 1.75, 1.00 | 12.3 16.8 4.7 | 5105 |
| 1040 | 4.35, 1.97 | 5.47, 2.90 | 2.28, 0.43 | 14.9 19.6 4.5 | 5236 |
| 1060 | 4.80, 1.72 | 5.13, 1.89 | 2.78, 0.48 | 15.6 16.8 6.6 | 4177 |
| 1080 | 5.31, 3.88 | 6.15, 4.06 | 2.70, 0.75 | 21.7 23.4 6.8 | 8154 |
| 1100 | 2.79, 3.00 | 2.80, 3.03 | 2.69, 0.65 | 15.7 15.9 6.6 | 8384 |
| 1120 | 4.69, 3.11 | 4.51, 2.05 | 3.00, 0.40 | 18.7 15.6 7.4 | 5966 |
| 1140 | 1.39, 4.89 | 4.55, 3.15 | 3.37, 0.54 | 25.7 18.5 9.0 | 10536 |
| 1160 | 2.06, 2.58 | 4.22, 5.32 | 3.59, 1.15 | 13.6 24.8 10.8 | 10797 |
| 1180 | 1.34, 2.44 | 1.66, 2.63 | 3.01, 0.96 | 13.7 14.2 8.5 | 9764 |
| 1200 | 2.28, 1.08 | 3.44, 1.54 | 3.60, 0.64 | 6.4 11.4 10.0 | 4637 |
| 1220 | 3.55, 1.00 | 5.35, 2.60 | 4.45, 1.15 | 10.4 18.8 13.6 | 5520 |
| 1240 | 5.02, 1.66 | 3.23, 7.25 | 3.93, 3.13 | 16.1 30.8 17.5 | 13714 |
| 1260 | 6.63, 4.80 | 0.08, 2.87 | 3.12, 2.26 | 25.6 22.9 13.0 | 14080 |
| 1280 | -0.15, 7.36 | 1.54, 1.52 | 2.25, 2.44 | 37.5 7.5 12.8 | 17298 |
| 1300 | 0.16, 2.67 | 2.79, 1.21 | 3.02, 1.83 | 21.3 8.4 11.2 | 10783 |
| 1320 | 1.95, 2.64 | 4.15, 2.00 | 2.75, 3.06 | 13.9 14.5 16.0 | 11728 |
| 1340 | 2.40, 4.56 | 3.46, 5.00 | 1.58, 2.69 | 22.6 23.7 14.6 | 17923 |
| 1360 | -1.14, 3.89 | 0.55, 3.46 | 1.89, 1.67 | 35.3 22.5 8.5 | 19300 |
| 1380 | -0.50, 2.33 | 0.66, 2.06 | 2.46, 2.51 | 27.1 14.2 13.3 | 16137 |
| 1400 | -0.67, 1.93 | 1.43, 1.20 | 0.92, 3.39 | 29.4 5.5 20.5 | 16246 |
| 1420 | -0.34, 0.97 | 2.24, 1.17 | 0.06, 1.55 | 26.6 6.6 17.4 | 12301 |
| 1440 | 0.13, 0.60 | 2.62, 1.21 | 0.73, 0.94 | 14.0 7.9 5.5 | 8058 |
| 1460 | 0.59, 0.48 | 3.53, 1.41 | 1.06, 0.70 | 3.4 11.3 2.5 | 6014 |
| 1480 | 0.86, 0.57 | 4.82, 2.83 | 1.49, 0.77 | 2.2 18.2 3.1 | 7567 |
| 1500 | 0.72, 0.54 | 3.42, 7.48 | 1.35, 1.29 | 2.7 31.3 6.1 | 14815 |
| 1520 | 0.86, 0.27 | -2.52, 4.53 | 0.72, 0.76 | 0.6 45.6 4.2 | 15966 |
| 1540 | 1.07, 0.16 | -1.50, 1.56 | 1.00, 0.31 | 0.2 46.5 0.6 | 10193 |
| 1560 | 1.24, 0.11 | -0.50, 0.74 | 1.25, 0.17 | 0.3 36.0 0.4 | 6277 |
| 1580 | 1.37, 0.09 | 0.13, 0.44 | 1.42, 0.12 | 0.6 14.9 0.8 | 3251 |
| 1600 | 1.48, 0.07 | 0.54, 0.29 | 1.54, 0.09 | 1.0 3.0 1.2 | 1714 |
| 1620 | 1.57, 0.06 | 0.84, 0.21 | 1.64, 0.07 | 1.3 0.5 1.5 | 1118 |
| 1640 | 1.65, 0.05 | 1.06, 0.16 | 1.72, 0.06 | 1.6 0.2 1.8 | 819 |
| 1660 | 1.72, 0.05 | 1.24, 0.13 | 1.79, 0.05 | 1.8 0.4 2.1 | 640 |
| 1680 | 1.78, 0.04 | 1.38, 0.10 | 1.85, 0.04 | 2.1 0.7 2.3 | 522 |
| 1700 | 1.84, 0.04 | 1.50, 0.09 | 1.90, 0.03 | 2.3 1.1 2.5 | 439 |
| 1720 | 1.89, 0.03 | 1.61, 0.07 | 1.95, 0.03 | 2.5 1.4 2.7 | 376 |
| 1740 | 1.93, 0.03 | 1.70, 0.06 | 1.99, 0.03 | 2.7 1.7 2.9 | 328 |
| 1760 | 1.97, 0.03 | 1.77, 0.06 | 2.03, 0.02 | 2.8 2.0 3.1 | 290 |
| 1780 | 2.01, 0.03 | 1.84, 0.05 | 2.06, 0.02 | 3.0 2.3 3.2 | 259 |
| 1800 | 2.05, 0.02 | 1.90, 0.04 | 2.09, 0.02 | 3.1 2.6 3.3 | 234 |
| 1820 | 2.08, 0.02 | 1.96, 0.04 | 2.12, 0.02 | 3.3 2.8 3.4 | 212 |
| 1840 | 2.11, 0.02 | 2.01, 0.04 | 2.14, 0.02 | 3.4 3.0 3.5 | 194 |

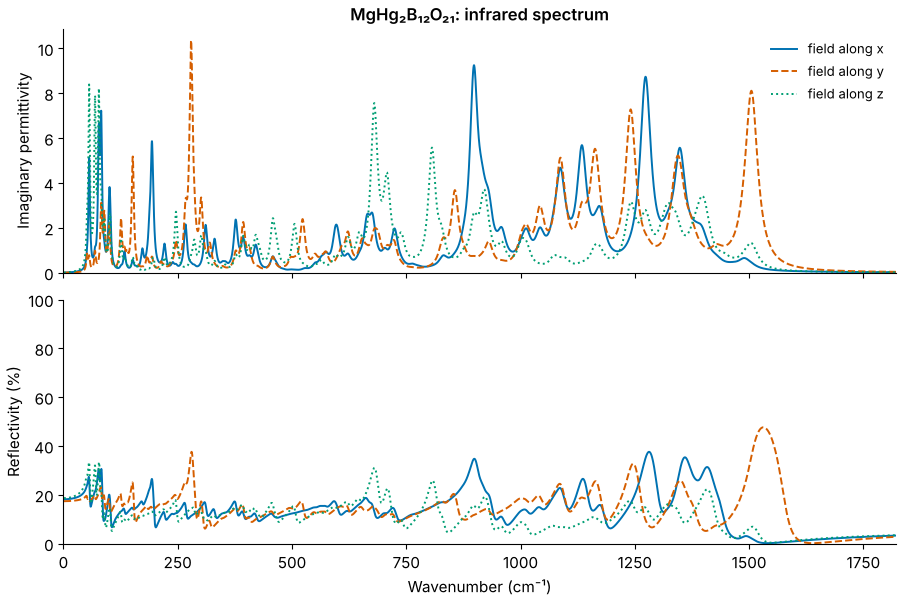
The imaginary permittivity (top) and the reflectivity at normal incidence (bottom) of polymorph F1 of MgHg2B12O21, for light polarised along each Cartesian axis. Each line has an assumed width of 3 cm⁻¹ plus 2% of its frequency.

Without damping, the widest bands of negative permittivity are 1279–1302 cm⁻¹ along x; 1506–1578 cm⁻¹ along y; 1407–1426 cm⁻¹ along z.

## Error bars

The whole strength is 32581 ± 12 km/mol per formula unit. Worked out again, it changes by 11.5 with the Born charges raised by the program's estimate of their error. With the field's response in HSE06 instead it is 32465 km/mol per formula unit, which the error bar leaves out.

The error bars are numerical, and rounded up. They leave out the functional's own error, which is usually the larger, and all effects of temperature.

## Limits

Widths are assumed. Overtones, combinations, free carriers and the shifts that a powder's grains cause are left out.
